# Inelastic neutron scattering: Li2Cr2AsBr5, polymorph S15

The nominal charges in Li2Cr2AsBr5 are Li +1, Cr +3, As -3 and Br -1.

The phonons here are calculated in the learned interatomic potential that was used for the structure search.

A neutron that creates a phonon loses that phonon's energy, so the scattering at each momentum transfer Q maps the spectrum. For one mode of angular frequency ω and eigenvector e, the strength is |Σ b·exp(−Q·U·Q/2)·(Q·e)/√m|²·(n + 1)·ħ/(2ω). Σ runs over the primitive cell's N atoms, b is the natural element's coherent scattering length in pymatgen's table, U the atom's mean square displacement, m its mass and n the mode's occupation. The dynamical matrix is taken at Q with the atoms' positions in its phases, so e already holds the phase factor through which the atoms interfere. S(Q, E) is the sum of the strengths in an energy bin, averaged over the directions of Q, and divided by N and by the bin's width. Modes under 0.1 THz are left out.

## Polymorph S15

The phonons are the learned potential's, from a supercell of 1580 atoms. In each of 40 shells of Q, 0.25 1/Å thick, 100 vectors were drawn at random. The table gives S(Q, E) in thousandths of fm² per meV and atom, averaged over ranges of Q in 1/Å. Empty rows are skipped. Below the optical modes the scattering comes from few of the vectors, and is the least sure. Warming fills the low modes, but its thermal factor also weakens every one-phonon line, so the warm spectrum can lie under the cold one at high energies.

| Energy (meV) | 20 K, Q 0 to 2 | 20 K, Q 2 to 4 | 20 K, Q 4 to 6 | 20 K, Q 6 to 8 | 20 K, Q 8 to 10 | 300 K, Q 2 to 10 |
| --- | --- | --- | --- | --- | --- | --- |
| 0.0 to 1.2 | 2.0 | 0.8 | 31.6 | 39.0 | 42.8 | 162.5 |
| 1.2 to 2.4 | 2.3 | 12.9 | 48.4 | 62.1 | 89.2 | 242.3 |
| 2.4 to 3.5 | 2.6 | 36.7 | 57.8 | 132.9 | 164.2 | 350.3 |
| 3.5 to 4.7 | 3.8 | 43.3 | 81.0 | 166.9 | 257.4 | 385.3 |
| 4.7 to 5.9 | 3.3 | 41.8 | 84.5 | 178.9 | 254.1 | 327.6 |
| 5.9 to 7.1 | 5.9 | 53.6 | 121.3 | 210.8 | 322.8 | 334.9 |
| 7.1 to 8.2 | 7.6 | 54.4 | 127.0 | 232.2 | 366.3 | 320.5 |
| 8.2 to 9.4 | 8.7 | 71.8 | 181.2 | 305.0 | 492.3 | 404.6 |
| 9.4 to 10.6 | 6.6 | 57.6 | 140.7 | 247.3 | 372.1 | 299.7 |
| 10.6 to 11.8 | 4.1 | 29.7 | 87.9 | 155.2 | 241.6 | 172.1 |
| 11.8 to 12.9 | 4.3 | 37.6 | 102.5 | 165.6 | 251.2 | 174.6 |
| 12.9 to 14.1 | 5.9 | 38.4 | 107.9 | 186.8 | 284.2 | 175.4 |
| 14.1 to 15.3 | 5.1 | 37.2 | 95.0 | 163.2 | 249.4 | 148.4 |
| 15.3 to 16.5 | 3.3 | 19.4 | 52.6 | 95.0 | 134.4 | 79.6 |
| 16.5 to 17.6 | 3.2 | 20.3 | 51.5 | 99.8 | 142.0 | 77.3 |
| 17.6 to 18.8 | 3.2 | 21.0 | 53.6 | 91.3 | 137.9 | 70.8 |
| 18.8 to 20.0 | 2.9 | 15.1 | 41.8 | 78.0 | 110.5 | 53.8 |
| 20.0 to 21.2 | 1.2 | 7.8 | 20.1 | 38.6 | 45.1 | 24.1 |
| 21.2 to 22.4 | 1.2 | 4.7 | 13.6 | 27.5 | 42.8 | 18.6 |
| 22.4 to 23.5 | 1.1 | 5.6 | 15.2 | 28.3 | 39.9 | 18.4 |
| 23.5 to 24.7 | 0.5 | 2.7 | 7.8 | 12.3 | 15.3 | 7.8 |
| 24.7 to 25.9 | 0.7 | 3.3 | 7.8 | 14.5 | 24.4 | 10.0 |
| 25.9 to 27.1 | 1.0 | 5.0 | 12.6 | 24.3 | 36.0 | 15.1 |
| 27.1 to 28.2 | 0.9 | 4.8 | 12.7 | 22.3 | 29.0 | 11.8 |
| 28.2 to 29.4 | 0.2 | 1.8 | 3.6 | 6.7 | 7.1 | 3.1 |
| 29.4 to 30.6 | 1.1 | 3.7 | 10.2 | 19.0 | 23.4 | 9.6 |
| 30.6 to 31.8 | 1.1 | 8.9 | 20.7 | 31.7 | 41.6 | 15.4 |
| 31.8 to 32.9 | 1.5 | 7.7 | 20.7 | 35.3 | 48.3 | 18.3 |
| 32.9 to 34.1 | 1.4 | 5.1 | 14.1 | 26.5 | 38.1 | 13.8 |
| 34.1 to 35.3 | 0.6 | 3.5 | 8.0 | 15.6 | 18.7 | 7.1 |
| 35.3 to 36.5 | 0.6 | 3.2 | 7.5 | 12.2 | 15.9 | 5.6 |
| 36.5 to 37.6 | 0.3 | 2.1 | 4.2 | 5.8 | 7.6 | 2.8 |
| 37.6 to 38.8 | 0.4 | 2.3 | 5.3 | 7.9 | 9.8 | 3.3 |
| 38.8 to 40.0 | 0.2 | 1.4 | 3.5 | 5.0 | 5.3 | 1.9 |
| 40.0 to 41.2 | 0.2 | 1.0 | 2.0 | 3.0 | 3.8 | 1.2 |
| 41.2 to 42.4 | 0.2 | 0.7 | 2.4 | 3.3 | 2.8 | 1.2 |
| 42.4 to 43.5 | 0.2 | 1.1 | 2.2 | 4.2 | 2.9 | 1.3 |
| 43.5 to 44.7 | 0.1 | 0.7 | 1.1 | 1.6 | 1.6 | 0.6 |
| 44.7 to 45.9 | 0.0 | 0.3 | 0.6 | 0.7 | 0.7 | 0.3 |

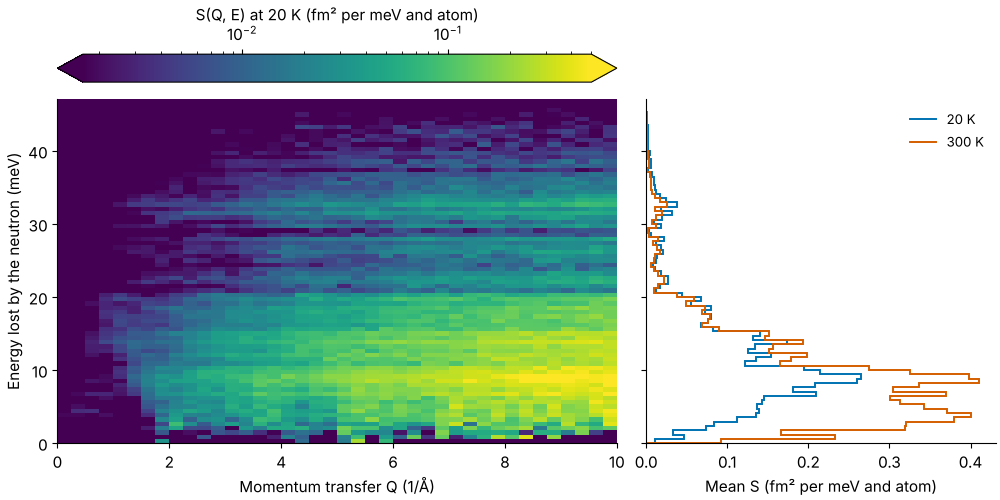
The coherent one-phonon scattering by a powder of S15 at 20 K (left, on a logarithmic scale), and its mean over Q from 2 to 10 1/Å at two temperatures (right). The speckle comes from sampling 100 vectors in each shell of Q.

These are the peaks of the mean spectrum at 20 K. A peak is a bin, 0.59 meV wide, that stands over three combined standard errors above the dip between it and any higher one. The search starts after the first bin that lies wholly above 0.1 THz, and at most the ten highest are listed.

| Energy (meV) | THz | S (fm² per meV and atom) | Standard error of S over ten batches of directions |
| --- | --- | --- | --- |
| 9.1 | 2.20 | 0.2655 | ±0.0075 |
| 12.1 | 2.92 | 0.1534 | ±0.0023 |
| 13.8 | 3.34 | 0.1740 | ±0.0047 |
| 17.4 | 4.20 | 0.0801 | ±0.0024 |
| 19.7 | 4.77 | 0.0677 | ±0.0021 |
| 22.1 | 5.33 | 0.0268 | ±0.0014 |
| 26.2 | 6.33 | 0.0213 | ±0.0009 |
| 27.9 | 6.76 | 0.0220 | ±0.0007 |
| 31.5 | 7.61 | 0.0324 | ±0.0014 |
| 32.6 | 7.89 | 0.0377 | ±0.0007 |

## Limits

As a test, six supercells were drawn from the harmonic phonons' own distribution of displacements, with zero-point motion. This is the rms force that the harmonic constants miss in them, as a share of the whole, at the first of 100, 300 and 600 K where it passes 40%. The test's supercell is smaller than the phonons', and has harmonic constants of its own. A large share need not shift an element's mean frequency much.

| T (K) | All atoms of S15 | Li | Cr | As | Br |
| --- | --- | --- | --- | --- | --- |
| 300 | 63% | 85% | 30% | 30% | 64% |

The bars cover the sampling alone. Incoherent scattering, absorption, scattering by several phonons and the modes' widths are left out, as is which Q and E an instrument can reach. In S15 63% of the rms force at 300 K isn't harmonic, so its values at that temperature and above are rough. No separate long-range electric term is added to the phonons, so the splitting of longitudinal from transverse optical modes is missing at Γ and rough near it. The potential has no spins, and magnetic scattering is left out.
